# Carrier masses and polarons: Na3Hg2HN6O19, polymorph F1

The bands are VASP's, in r²SCAN, with a Hubbard U where the polymorph has one.

The nominal charges in Na3Hg2HN6O19 are Na +1, Hg +2, H +1, N +5 and O -2.

## Carrier masses and polarons of Na3Hg2HN6O19 (F1)

The values are those of one ordering, F1-1, which stands for 98% of the polymorph at 300 K. The other orderings are left out, and so is the scattering by disorder.

### The bands

The cell, in Å, is the one relaxed in r²SCAN+rVV10, with 62 atoms. Tensors below are in its Cartesian frame, directions in square brackets are the nearest short multiples of its vectors, within 8°, and k-points are fractions of its reciprocal vectors.

```
    7.9218     0.0000    -0.0111
    0.0000     8.0529     0.0000
   -0.2673     0.0000    11.7199
```

The density was found in r²SCAN without spin–orbit coupling, in VASP, with plane waves to 500 eV on a 4×3×3 mesh. rVV10, which serves the forces, is left out.

VASP printed these iterations, with the energy, its change and the residuals:

```
       N       E                     dE             d eps       ncg     rms          rms(c)
DAV:   1    -0.606647550315E+03   -0.60665E+03   -0.94154E+00  9045   0.185E+01    0.366E+00
DAV:   2    -0.606507084018E+03    0.14047E+00   -0.84116E-01 11925   0.474E+00    0.198E+00
DAV:   3    -0.606513953680E+03   -0.68697E-02   -0.15060E-01 11445   0.141E+00    0.106E+00
DAV:   4    -0.606513939104E+03    0.14576E-04   -0.32941E-02 11280   0.847E-01    0.468E-01
DAV:   5    -0.606511097297E+03    0.28418E-02   -0.54520E-03 10890   0.377E-01    0.105E-01
DAV:   6    -0.606511157403E+03   -0.60106E-04   -0.18350E-03 11010   0.161E-01    0.423E-02
DAV:   7    -0.606511154939E+03    0.24646E-05   -0.81162E-05  5535   0.450E-02
   1 F= -.60651115E+03 E0= -.60651115E+03  d E =-.185407E-45
```

Transport needs the bands' slopes within a few kT of each edge, which a uniform mesh smooths over where a valley is narrow. So the levels were found on a 6×6×4 mesh. No band bends sharply enough near an edge to need a finer spacing there. The mesh has 56 distinct k-points. 15 valence and 11 conduction bands come within 1.2 eV of the edges, and BoltzTraP2 fitted each by a Fourier series that reaches 89 Å in real space. The density, the levels and the fit took 1910 s on 60 CPUs (Intel Xeon).

These are the levels in eV that VASP returned at those k-points, beginning with the nearest to either edge. V1 is the highest valence level and C1 the lowest conduction level.

| k | V3 | V2 | V1 | C1 | C2 | C3 |
| --- | --- | --- | --- | --- | --- | --- |
| (0, 0, 0) | 0.7191 | 0.7614 | 0.7750 | 3.8027 | 3.8994 | 4.2950 |
| (0.5, 0, 0) | 0.7143 | 0.7597 | 0.8008 | 3.8385 | 3.8864 | 4.3264 |
| (0.333, 0, 0.25) | 0.7216 | 0.7586 | 0.7983 | 3.8670 | 3.9009 | 4.3252 |
| (0.5, 0, 0.25) | 0.7105 | 0.7674 | 0.7980 | 3.8645 | 3.9065 | 4.3047 |
| (0.5, 0.167, 0) | 0.7155 | 0.7624 | 0.7968 | 3.8414 | 3.8798 | 4.3357 |
| (0.333, 0.167, 0.25) | 0.7218 | 0.7623 | 0.7949 | 3.8651 | 3.8948 | 4.3232 |
| (0.5, 0.167, 0.25) | 0.7133 | 0.7697 | 0.7949 | 3.8632 | 3.8998 | 4.3126 |
| (0, 0.167, 0) | 0.7170 | 0.7637 | 0.7762 | 3.8091 | 3.8899 | 4.3184 |
| (0.333, 0, 0) | 0.7270 | 0.7580 | 0.7939 | 3.8291 | 3.8899 | 4.3090 |
| (0.5, 0, 0.5) | 0.7090 | 0.7758 | 0.7937 | 3.8813 | 3.9430 | 4.2875 |
| (0.333, 0, 0.5) | 0.7181 | 0.7671 | 0.7931 | 3.8820 | 3.9406 | 4.2893 |
| (0.167, 0, 0) | 0.7306 | 0.7590 | 0.7802 | 3.8113 | 3.8964 | 4.2981 |
| (0.333, 0.167, 0) | 0.7270 | 0.7603 | 0.7914 | 3.8329 | 3.8826 | 4.3259 |
| (0.5, 0.167, 0.5) | 0.7102 | 0.7780 | 0.7912 | 3.8777 | 3.9327 | 4.2934 |
| (0.333, 0.167, 0.5) | 0.7191 | 0.7698 | 0.7909 | 3.8782 | 3.9301 | 4.2927 |
| (0.167, 0, 0.25) | 0.7261 | 0.7520 | 0.7901 | 3.8568 | 3.9033 | 4.3050 |
| (0.167, 0, 0.5) | 0.7260 | 0.7540 | 0.7890 | 3.8855 | 3.9340 | 4.2856 |
| (0.167, 0.167, 0.25) | 0.7234 | 0.7570 | 0.7879 | 3.8561 | 3.8957 | 4.3158 |
| (0.5, 0.333, 0.25) | 0.7167 | 0.7742 | 0.7878 | 3.8632 | 3.8847 | 4.3344 |
| (0.5, 0.333, 0) | 0.7176 | 0.7683 | 0.7873 | 3.8478 | 3.8666 | 4.3559 |
| (0.167, 0.167, 0.5) | 0.7232 | 0.7592 | 0.7870 | 3.8807 | 3.9234 | 4.2891 |
| (0.333, 0.333, 0.25) | 0.7203 | 0.7700 | 0.7870 | 3.8636 | 3.8813 | 4.3403 |
| (0.167, 0.167, 0) | 0.7284 | 0.7610 | 0.7808 | 3.8169 | 3.8876 | 4.3199 |
| (0.5, 0.333, 0.5) | 0.7150 | 0.7814 | 0.7866 | 3.8757 | 3.9088 | 4.3157 |
| (0.333, 0.333, 0.5) | 0.7187 | 0.7758 | 0.7865 | 3.8754 | 3.9064 | 4.3152 |
| (0.333, 0, −0.25) | 0.7232 | 0.7698 | 0.7861 | 3.8541 | 3.9119 | 4.2885 |
| (0.333, 0.167, −0.25) | 0.7242 | 0.7701 | 0.7859 | 3.8544 | 3.9035 | 4.3021 |
| (0, 0, 0.5) | 0.7198 | 0.7532 | 0.7858 | 3.8886 | 3.9294 | 4.2814 |
| (0.333, 0.333, 0) | 0.7234 | 0.7671 | 0.7851 | 3.8419 | 3.8673 | 4.3573 |
| (0.333, 0.333, −0.25) | 0.7219 | 0.7735 | 0.7847 | 3.8578 | 3.8853 | 4.3320 |
| (0, 0.167, 0.5) | 0.7172 | 0.7581 | 0.7841 | 3.8830 | 3.9190 | 4.2865 |
| (0.5, 0.5, 0.5) | 0.7163 | 0.7835 | 0.7835 | 3.8862 | 3.8862 | 4.3476 |
| (0.167, 0.333, 0.5) | 0.7163 | 0.7694 | 0.7832 | 3.8755 | 3.9008 | 4.3153 |
| (0.167, 0.333, 0.25) | 0.7172 | 0.7670 | 0.7830 | 3.8572 | 3.8795 | 4.3433 |
| (0.333, 0.5, 0.5) | 0.7137 | 0.7817 | 0.7817 | 3.8847 | 3.8847 | 4.3519 |
| (0, 0.333, 0.5) | 0.7111 | 0.7676 | 0.7805 | 3.8760 | 3.8974 | 4.3156 |
| (0.167, 0.333, 0) | 0.7204 | 0.7680 | 0.7805 | 3.8307 | 3.8683 | 4.3616 |
| (0, 0, 0.25) | 0.7195 | 0.7577 | 0.7801 | 3.8450 | 3.9104 | 4.2909 |
| (0.5, 0.5, 0.25) | 0.7168 | 0.7801 | 0.7801 | 3.8703 | 3.8703 | 4.3604 |
| (0.333, 0.5, −0.25) | 0.7136 | 0.7800 | 0.7800 | 3.8680 | 3.8680 | 4.3647 |
| (0, 0.167, 0.25) | 0.7171 | 0.7614 | 0.7799 | 3.8458 | 3.9012 | 4.3062 |
| (0.167, 0.333, −0.25) | 0.7195 | 0.7715 | 0.7796 | 3.8514 | 3.8837 | 4.3354 |
| (0, 0.333, 0.25) | 0.7119 | 0.7692 | 0.7788 | 3.8507 | 3.8813 | 4.3407 |
| (0, 0.333, 0) | 0.7125 | 0.7697 | 0.7777 | 3.8252 | 3.8687 | 4.3638 |
| (0.333, 0.5, 0.25) | 0.7149 | 0.7783 | 0.7783 | 3.8688 | 3.8688 | 4.3679 |
| (0.167, 0.5, 0.5) | 0.7088 | 0.7778 | 0.7778 | 3.8818 | 3.8818 | 4.3600 |
| (0.167, 0.5, −0.25) | 0.7092 | 0.7777 | 0.7777 | 3.8641 | 3.8641 | 4.3756 |
| (0.167, 0.167, −0.25) | 0.7282 | 0.7661 | 0.7771 | 3.8456 | 3.9045 | 4.3010 |
| (0.333, 0.5, 0) | 0.7150 | 0.7765 | 0.7765 | 3.8531 | 3.8531 | 4.3791 |
| (0.5, 0.5, 0) | 0.7176 | 0.7765 | 0.7765 | 3.8555 | 3.8555 | 4.3716 |
| (0.167, 0.5, 0.25) | 0.7102 | 0.7761 | 0.7761 | 3.8649 | 3.8649 | 4.3793 |
| (0.167, 0.5, 0) | 0.7107 | 0.7759 | 0.7759 | 3.8482 | 3.8482 | 4.3935 |
| (0, 0.5, 0.25) | 0.7077 | 0.7757 | 0.7757 | 3.8625 | 3.8625 | 4.3827 |
| (0, 0.5, 0.5) | 0.7066 | 0.7756 | 0.7756 | 3.8803 | 3.8803 | 4.3639 |
| (0, 0.5, 0) | 0.7088 | 0.7755 | 0.7755 | 3.8459 | 3.8459 | 4.4004 |
| (0.167, 0, −0.25) | 0.7306 | 0.7652 | 0.7748 | 3.8443 | 3.9140 | 4.2856 |

BoltzTraP2 returned 0.8008 eV for the valence band's top and 3.8027 eV for the conduction band's bottom. Their difference is a gap of 3.002 eV, against 2.988 eV in the run that relaxed the cell, which had rVV10 and other settings. A semilocal gap is too narrow, and a hybrid functional widens it by mixing in exact exchange. In separate runs in our DFT code, the dielectric-dependent hybrid of r²SCAN made this state's gap 3.843 eV wider than r²SCAN did, so for transport the two sides were moved that much further apart. That matters only for carriers that heat excites across it, and leaves the masses as they are.

A series can swing between its points, so 40 further k-points beside the edges were calculated and kept out of the fit:

| k | V1 calculated | V1 fitted | C1 calculated | C1 fitted |
| --- | --- | --- | --- | --- |
| (−0.012, −0.007, 0.007) | 0.7750 | 0.7750 | 3.8028 | 3.8028 |
| (−0.009, 0.019, −0.039) | 0.7753 | 0.7753 | 3.8041 | 3.8042 |
| (0.032, −0.047, −0.024) | 0.7749 | 0.7750 | 3.8039 | 3.8041 |
| (0.059, 0.038, −0.102) | 0.7735 | 0.7745 | 3.8111 | 3.8113 |
| (−0.012, 0.159, 0.007) | 0.7762 | 0.7761 | 3.8087 | 3.8087 |
| (−0.009, 0.185, −0.039) | 0.7767 | 0.7767 | 3.8117 | 3.8114 |
| (0.032, 0.12, −0.024) | 0.7755 | 0.7756 | 3.8067 | 3.8071 |
| (0.059, 0.205, −0.102) | 0.7759 | 0.7767 | 3.8189 | 3.8183 |
| (−0.012, 0.326, 0.007) | 0.7777 | 0.7778 | 3.8245 | 3.8242 |
| (−0.009, 0.352, −0.039) | 0.7777 | 0.7775 | 3.8282 | 3.8290 |
| (0.032, 0.286, −0.024) | 0.7775 | 0.7779 | 3.8205 | 3.8193 |
| (0.059, 0.371, −0.102) | 0.7775 | 0.7774 | 3.8343 | 3.8361 |
| (0.155, −0.007, 0.007) | 0.7799 | 0.7798 | 3.8104 | 3.8105 |
| (0.158, 0.019, −0.039) | 0.7775 | 0.7779 | 3.8107 | 3.8105 |
| (0.199, −0.047, −0.024) | 0.7813 | 0.7813 | 3.8146 | 3.8147 |
| (0.226, 0.038, −0.102) | 0.7795 | 0.7798 | 3.8218 | 3.8216 |
| (0.155, 0.159, 0.007) | 0.7805 | 0.7804 | 3.8156 | 3.8158 |
| (0.158, 0.185, −0.039) | 0.7792 | 0.7794 | 3.8176 | 3.8171 |
| (0.199, 0.12, −0.024) | 0.7816 | 0.7814 | 3.8170 | 3.8173 |
| (0.226, 0.205, −0.102) | 0.7813 | 0.7814 | 3.8282 | 3.8274 |
| (0.322, −0.007, 0.257) | 0.7979 | 0.7979 | 3.8680 | 3.8678 |
| (0.325, 0.019, 0.211) | 0.7978 | 0.7979 | 3.8588 | 3.8597 |
| (0.365, −0.047, 0.226) | 0.7989 | 0.7989 | 3.8631 | 3.8635 |
| (0.392, 0.038, 0.148) | 0.7995 | 0.7997 | 3.8498 | 3.8508 |
| (0.322, 0.159, 0.257) | 0.7949 | 0.7948 | 3.8661 | 3.8660 |
| (0.325, 0.185, 0.211) | 0.7937 | 0.7940 | 3.8582 | 3.8585 |
| (0.365, 0.12, 0.226) | 0.7973 | 0.7972 | 3.8625 | 3.8629 |
| (0.392, 0.205, 0.148) | 0.7943 | 0.7948 | 3.8514 | 3.8514 |
| (0.488, −0.007, 0.007) | 0.8007 | 0.8008 | 3.8385 | 3.8385 |
| (0.491, 0.019, −0.039) | 0.8006 | 0.8006 | 3.8393 | 3.8394 |
| (−0.468, −0.047, −0.024) | 0.8003 | 0.8003 | 3.8389 | 3.8391 |
| (−0.441, 0.038, −0.102) | 0.8003 | 0.8005 | 3.8445 | 3.8451 |
| (0.488, −0.007, 0.257) | 0.7982 | 0.7983 | 3.8660 | 3.8660 |
| (0.491, 0.019, 0.211) | 0.7990 | 0.7990 | 3.8593 | 3.8594 |
| (−0.468, −0.047, 0.226) | 0.7968 | 0.7967 | 3.8595 | 3.8595 |
| (−0.441, 0.038, 0.148) | 0.7973 | 0.7968 | 3.8469 | 3.8471 |
| (0.488, 0.159, 0.007) | 0.7971 | 0.7971 | 3.8412 | 3.8412 |
| (0.491, 0.185, −0.039) | 0.7958 | 0.7960 | 3.8427 | 3.8425 |
| (−0.468, 0.12, −0.024) | 0.7986 | 0.7984 | 3.8402 | 3.8405 |
| (−0.441, 0.205, −0.102) | 0.7948 | 0.7953 | 3.8473 | 3.8471 |

Over all the bands, weighted by how near each level is to its edge, the root mean square miss is 0.5 meV. The series doesn't overshoot the calculated edges.

### Valleys and band edges

A valley is a minimum of a band's distance from the gap. Minima with a barrier of under 15 meV between them count as one valley, which is placed at a point of symmetry if it holds one, and its depth is that of its lowest point. These lie within 0.3 eV of their edge. Copies are those that symmetry makes, less any that are joined in that way, and more copies or bands hold more carriers at the same energy.

| Carriers | k | Depth (eV) | Copies | Bands |
| --- | --- | --- | --- | --- |
| holes | (0.5, 0, 0) | 0.000 | 1 | 1 |
| holes | (0.5, 0.5, 0.5) | 0.017 | 1 | 1 |
| holes | (0, 0, 0.5) | 0.068 | 1 | 1 |
| holes | (0.5, 0.5, 0) | 0.083 | 1 | 1 |
| holes | (0.5, 0, 0) | 0.263 | 1 | 1 |
| electrons | (0, 0, 0) | 0.000 | 1 | 1 |
| electrons | (0, 0.5, 0) | 0.043 | 1 | 1 |

The highest valence band is 0.03 eV wide among the calculated points, and the lowest conduction band 0.09 eV.

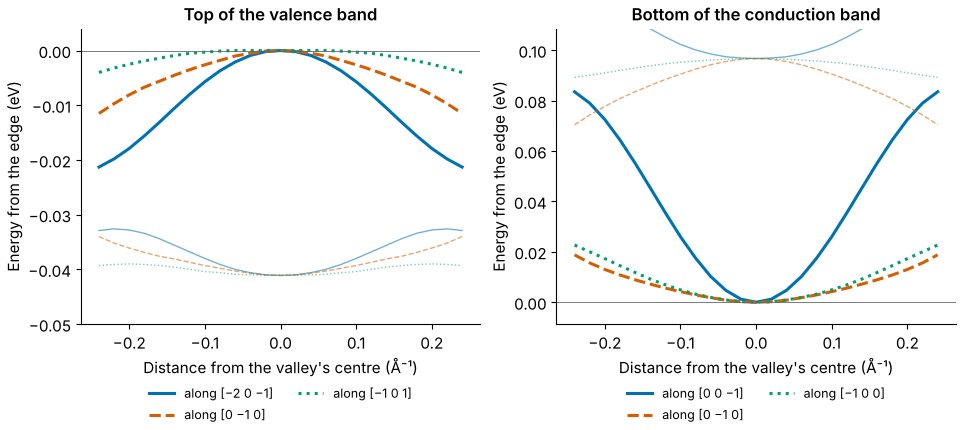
The interpolated bands of Na3Hg2HN6O19 (F1) near each edge, in r²SCAN, along the three principal axes of that side's conductivity. Thick lines are the band at the edge, and thin ones any of the next three that come into view. The two panels have their own scales.

The band at the holes' edge, in eV from that edge, through k = (0.5, 0, 0):

| Distance (Å⁻¹) | Along [−2 0 −1] | Along [0 −1 0] | Along [−1 0 1] |
| --- | --- | --- | --- |
| −0.24 | −0.0213 | −0.0115 | −0.0040 |
| −0.22 | −0.0198 | −0.0097 | −0.0032 |
| −0.20 | −0.0179 | −0.0081 | −0.0025 |
| −0.18 | −0.0156 | −0.0067 | −0.0019 |
| −0.16 | −0.0131 | −0.0056 | −0.0014 |
| −0.14 | −0.0105 | −0.0045 | −0.0009 |
| −0.12 | −0.0080 | −0.0035 | −0.0005 |
| −0.10 | −0.0057 | −0.0026 | −0.0003 |
| −0.08 | −0.0037 | −0.0018 | −0.0001 |
| −0.06 | −0.0021 | −0.0010 | 0.0000 |
| −0.04 | −0.0009 | −0.0005 | 0.0000 |
| −0.02 | −0.0002 | −0.0001 | 0.0000 |
| 0.00 | 0.0000 | 0.0000 | 0.0000 |
| 0.02 | −0.0002 | −0.0001 | 0.0000 |
| 0.04 | −0.0009 | −0.0005 | 0.0000 |
| 0.06 | −0.0021 | −0.0010 | 0.0000 |
| 0.08 | −0.0037 | −0.0018 | −0.0001 |
| 0.10 | −0.0057 | −0.0026 | −0.0003 |
| 0.12 | −0.0080 | −0.0035 | −0.0005 |
| 0.14 | −0.0105 | −0.0045 | −0.0009 |
| 0.16 | −0.0131 | −0.0056 | −0.0014 |
| 0.18 | −0.0156 | −0.0067 | −0.0019 |
| 0.20 | −0.0179 | −0.0081 | −0.0025 |
| 0.22 | −0.0198 | −0.0097 | −0.0032 |
| 0.24 | −0.0213 | −0.0115 | −0.0040 |

Its rise is its mean move away from the gap at ±0.04 Å⁻¹, and a parabola has m/mₑ = 3.81 eV Å² × k² over that rise. These masses are the fitted series' at this one point, and the next section's average over all the warm carriers. A rise that is smaller than the fit's miss of 0.5 meV gives only a rough one.

| Along | Rise (meV) | Mass (mₑ) |
| --- | --- | --- |
| [−2 0 −1] | 0.90 | 6.8 |
| [0 −1 0] | 0.50 | 12 |
| [−1 0 1] | 0.00 | flat |

The band at the electrons' edge, in eV from that edge, through k = (0, 0, 0):

| Distance (Å⁻¹) | Along [0 0 −1] | Along [0 −1 0] | Along [−1 0 0] |
| --- | --- | --- | --- |
| −0.24 | 0.0835 | 0.0188 | 0.0227 |
| −0.22 | 0.0790 | 0.0156 | 0.0200 |
| −0.20 | 0.0725 | 0.0130 | 0.0173 |
| −0.18 | 0.0644 | 0.0108 | 0.0145 |
| −0.16 | 0.0552 | 0.0089 | 0.0118 |
| −0.14 | 0.0454 | 0.0072 | 0.0092 |
| −0.12 | 0.0355 | 0.0056 | 0.0069 |
| −0.10 | 0.0260 | 0.0042 | 0.0049 |
| −0.08 | 0.0175 | 0.0029 | 0.0032 |
| −0.06 | 0.0102 | 0.0018 | 0.0019 |
| −0.04 | 0.0047 | 0.0008 | 0.0009 |
| −0.02 | 0.0012 | 0.0002 | 0.0002 |
| 0.00 | 0.0000 | 0.0000 | 0.0000 |
| 0.02 | 0.0012 | 0.0002 | 0.0002 |
| 0.04 | 0.0047 | 0.0008 | 0.0009 |
| 0.06 | 0.0102 | 0.0018 | 0.0019 |
| 0.08 | 0.0175 | 0.0029 | 0.0032 |
| 0.10 | 0.0260 | 0.0042 | 0.0049 |
| 0.12 | 0.0355 | 0.0056 | 0.0069 |
| 0.14 | 0.0454 | 0.0072 | 0.0092 |
| 0.16 | 0.0552 | 0.0089 | 0.0118 |
| 0.18 | 0.0644 | 0.0108 | 0.0145 |
| 0.20 | 0.0725 | 0.0130 | 0.0173 |
| 0.22 | 0.0790 | 0.0156 | 0.0200 |
| 0.24 | 0.0835 | 0.0188 | 0.0227 |

Its rises and masses are found in the same way.

| Along | Rise (meV) | Mass (mₑ) |
| --- | --- | --- |
| [0 0 −1] | 4.70 | 1.3 |
| [0 −1 0] | 0.80 | 7.6 |
| [−1 0 0] | 0.90 | 6.8 |

### Effective masses

The mass that counts for conduction averages over every valley and band that the carriers occupy. With one time τ between collisions, σ = ne²τ/m, so the calculated σ/τ and n give the tensor 1/m without any knowledge of τ.

For holes at 300 K, BoltzTraP2 returned these densities and conductivities, with σ/τ in 10¹⁶ S/(m s):

| Fermi level into the band (eV) | Holes per cm³ | xx | xy | xz | yy | yz | zz |
| --- | --- | --- | --- | --- | --- | --- | --- |
| −0.320 | 1.03×10¹⁶ | 0.0002 | 0.0000 | 0.0001 | 0.0003 | 0.0000 | 0.0002 |
| −0.300 | 2.23×10¹⁶ | 0.0005 | 0.0000 | 0.0002 | 0.0006 | 0.0000 | 0.0004 |
| −0.280 | 4.84×10¹⁶ | 0.0011 | 0.0000 | 0.0004 | 0.0013 | 0.0000 | 0.0009 |
| −0.260 | 1.05×10¹⁷ | 0.0025 | 0.0000 | 0.0009 | 0.0027 | 0.0000 | 0.0019 |
| −0.240 | 2.27×10¹⁷ | 0.0054 | 0.0000 | 0.0019 | 0.0059 | 0.0000 | 0.0041 |
| −0.220 | 4.93×10¹⁷ | 0.0117 | 0.0000 | 0.0041 | 0.0128 | 0.0000 | 0.0089 |
| −0.200 | 1.07×10¹⁸ | 0.0254 | 0.0000 | 0.0089 | 0.0277 | 0.0000 | 0.0194 |
| −0.180 | 2.32×10¹⁸ | 0.0549 | 0.0000 | 0.0192 | 0.0600 | 0.0000 | 0.0420 |
| −0.160 | 5.02×10¹⁸ | 0.1190 | 0.0000 | 0.0416 | 0.1300 | 0.0000 | 0.0910 |
| −0.140 | 1.09×10¹⁹ | 0.2573 | 0.0000 | 0.0899 | 0.2812 | 0.0000 | 0.1968 |
| −0.120 | 2.35×10¹⁹ | 0.5550 | 0.0000 | 0.1938 | 0.6069 | 0.0000 | 0.4245 |
| −0.100 | 5.07×10¹⁹ | 1.1908 | 0.0000 | 0.4156 | 1.3030 | 0.0000 | 0.9109 |

Between those rows, the 1.0×10¹⁷ holes per cm³ of a net doping of 10¹⁷ have this σ/τ, in the same unit:

```
    0.002374     0.000000     0.000829
    0.000000     0.002593     0.000000
    0.000829     0.000000     0.001815
```

Dividing by ne²/mₑ = 0.2818, also in that unit, gives 1/m in 1/mₑ:

```
    0.00842     0.00000     0.00294
    0.00000     0.00920     0.00000
    0.00294     0.00000     0.00644
```

Its principal masses are over 30 along [2 0 1], over 30 along [0 1 0] and over 30 along [−1 0 1]. The conductivity mass of grains side by side is their harmonic mean, 125 mₑ, which says only that the band is flat and its carriers are localised. The Fermi level lies 0.261 eV from the edge, inside the gap, where one parabolic band of free electrons would hold 1.03×10¹⁵ per cm³. The density-of-states mass is therefore (1.00×10¹⁷/1.03×10¹⁵)^(2/3) = 21.2 mₑ.

With four different tenths of the k-points left out of the fit, though never the two at the edges, the conductivity mass is 125.8, 126.2, 126.8 and 124.5. Its largest change, 2.1 mₑ, is taken as the error from the sampling.

For electrons at 300 K, BoltzTraP2 returned these densities and conductivities, with σ/τ in 10¹⁶ S/(m s):

| Fermi level into the band (eV) | Electrons per cm³ | xx | xy | xz | yy | yz | zz |
| --- | --- | --- | --- | --- | --- | --- | --- |
| −0.280 | 1.10×10¹⁶ | 0.0006 | 0.0000 | 0.0002 | 0.0012 | 0.0000 | 0.0067 |
| −0.260 | 2.39×10¹⁶ | 0.0013 | 0.0000 | 0.0004 | 0.0026 | 0.0000 | 0.0145 |
| −0.240 | 5.18×10¹⁶ | 0.0028 | 0.0000 | 0.0009 | 0.0056 | 0.0000 | 0.0315 |
| −0.220 | 1.12×10¹⁷ | 0.0060 | 0.0000 | 0.0019 | 0.0122 | 0.0000 | 0.0683 |
| −0.200 | 2.43×10¹⁷ | 0.0130 | 0.0000 | 0.0042 | 0.0264 | 0.0000 | 0.1480 |
| −0.180 | 5.27×10¹⁷ | 0.0281 | 0.0000 | 0.0091 | 0.0572 | 0.0000 | 0.3208 |
| −0.160 | 1.14×10¹⁸ | 0.0610 | 0.0000 | 0.0197 | 0.1240 | 0.0000 | 0.6951 |
| −0.140 | 2.47×10¹⁸ | 0.1319 | 0.0000 | 0.0425 | 0.2686 | 0.0000 | 1.5048 |
| −0.120 | 5.36×10¹⁸ | 0.2848 | 0.0000 | 0.0918 | 0.5810 | 0.0000 | 3.2533 |
| −0.100 | 1.16×10¹⁹ | 0.6125 | 0.0000 | 0.1972 | 1.2539 | 0.0000 | 7.0121 |
| −0.080 | 2.49×10¹⁹ | 1.3049 | 0.0000 | 0.4191 | 2.6929 | 0.0000 | 15.0160 |
| −0.060 | 5.34×10¹⁹ | 2.7272 | 0.0000 | 0.8711 | 5.7235 | 0.0000 | 31.7222 |

Between those rows, the 1.0×10¹⁷ electrons per cm³ of a net doping of 10¹⁷ have this σ/τ, in the same unit:

```
    0.005342     0.000000     0.001724
    0.000000     0.010862     0.000000
    0.001724     0.000000     0.060893
```

Dividing by ne²/mₑ = 0.2818, also in that unit, gives 1/m in 1/mₑ:

```
    0.01896     0.00000     0.00612
    0.00000     0.03855     0.00000
    0.00612     0.00000     0.21609
```

Its principal masses are 4.6 along [0 0 1], 26 along [0 1 0] and over 30 along [1 0 0]. The conductivity mass of grains side by side is their harmonic mean, 11.0 mₑ. The Fermi level lies 0.223 eV from the edge, inside the gap, where one parabolic band of free electrons would hold 4.51×10¹⁵ per cm³. The density-of-states mass is therefore (1.00×10¹⁷/4.51×10¹⁵)^(2/3) = 7.90 mₑ.

With four different tenths of the k-points left out of the fit, though never the two at the edges, the conductivity mass is 10.97, 11.06, 10.97 and 11.13. Its largest change, 0.17 mₑ, is taken as the error from the sampling. BoltzTraP2's four fits and sums, for both carriers, took 13 s on 4 CPUs (Intel Xeon @ 2.80GHz).

Hotter carriers reach further from the edge, where a band is no longer a parabola and other valleys begin:

| Carriers | T (K) | Lightest | Middle | Heaviest | Conductivity mass | Density-of-states mass |
| --- | --- | --- | --- | --- | --- | --- |
| holes | 300 | over 30 | over 30 | over 30 | over 30 | 21.2 |
| holes | 600 | over 30 | over 30 | over 30 | over 30 | 15.7 |
| holes | 900 | over 30 | over 30 | over 30 | over 30 | 12.5 |
| electrons | 300 | 4.62 | 25.9 | over 30 | 11.0 | 7.90 |
| electrons | 600 | 10.0 | over 30 | over 30 | 23.3 | 7.72 |
| electrons | 900 | 15.5 | over 30 | over 30 | over 30 | 6.68 |

### Polarons

A carrier in a polar crystal polarises the ions round it, and drags that cloud along. The coupling comes from the gap between the electronic permittivity ε∞ and the static one ε₀, which were calculated with the infrared response:

```
    2.500     0.000    -0.028
    0.000     2.607     0.000
   -0.028     0.000     2.824
```

```
    7.450     0.000    -0.098
    0.000     6.326     0.000
   -0.098     0.000     6.820
```

For long waves along x, y and z the longitudinal modes are the zeros of ε(ω), and each contributes a part of 1/ε∞ − 1/ε₀, here divided by three for the mean over the directions. The strongest are:

| Wave along | Energy (meV) | Frequency (THz) | Part of 1/ε∞ − 1/ε₀ |
| --- | --- | --- | --- |
| x | 29.6 | 7.17 | 0.0125 |
| x | 34.1 | 8.24 | 0.0100 |
| y | 31.8 | 7.70 | 0.0086 |
| y | 30.3 | 7.32 | 0.0074 |
| z | 35.6 | 8.61 | 0.0070 |
| x | 7.1 | 1.72 | 0.0055 |
| x | 186.7 | 45.14 | 0.0052 |
| x | 8.0 | 1.94 | 0.0051 |
| x | 11.4 | 2.75 | 0.0049 |
| y | 26.7 | 6.46 | 0.0039 |
| x | 11.3 | 2.73 | 0.0038 |
| z | 29.1 | 7.04 | 0.0034 |
| y | 32.7 | 7.91 | 0.0032 |
| x | 28.1 | 6.79 | 0.0031 |
| y | 185.2 | 44.77 | 0.0030 |
| x | 6.1 | 1.47 | 0.0030 |
| y | 171.0 | 41.34 | 0.0029 |
| y | 56.3 | 13.62 | 0.0028 |
| z | 186.2 | 45.03 | 0.0028 |
| y | 12.3 | 2.99 | 0.0027 |
| z | 183.8 | 44.43 | 0.0027 |
| z | 23.5 | 5.68 | 0.0026 |
| y | 9.9 | 2.40 | 0.0025 |
| y | 29.8 | 7.21 | 0.0025 |
| y | 10.6 | 2.56 | 0.0024 |
| z | 19.5 | 4.71 | 0.0024 |
| z | 21.4 | 5.17 | 0.0023 |
| z | 14.0 | 3.37 | 0.0022 |
| x | 21.9 | 5.30 | 0.0021 |
| x | 35.0 | 8.47 | 0.0021 |

All of them add up to 0.2330. They are replaced by the one phonon that a slow carrier would absorb as often, which is 22.3 meV at 300 K.

The holes have a mass over 30, so they are localised already, and the models of a polaron and a hydrogen-like dopant don't apply to them.

For electrons, with their conductivity mass at 300 K, Fröhlich's coupling is α = (1/ε∞ − 1/ε₀) √(m Ry/ħω) = 0.2330 × √(11.0 × 13.606/0.0223) = 19.04. Feynman's model ties the carrier by a spring to a second particle that stands for the cloud, and chooses its two frequencies v and w, in units of ω, to make the energy least. At 0 K they are 49.52 and 1.04, which binds the polaron by 923 meV. At 300 K the free energy is least for 54.44 and 2.00. The length √(ħ/mω) is 5.6 Å, so the radius is 5.6 × √(3v/(2(v² − w²))) = 0.93 Å. That is under 5 Å, no more than a few bonds, so the continuum fails: its binding isn't to be believed, and its mass and mobility aren't given. Such a carrier is likely to trap itself on one site and move by hopping.

| Carriers | T (K) | Phonon (meV) | α | v | w | Radius (Å) |
| --- | --- | --- | --- | --- | --- | --- |
| electrons | 300 | 22.3 | 19.04 | 54.44 | 2.00 | 0.93 |
| electrons | 600 | 23.5 | 18.57 | 56.08 | 4.90 | 0.89 |
| electrons | 900 | 23.7 | 18.49 | 60.74 | 9.07 | 0.86 |

The model takes one round, parabolic band, with its mass at 300 K in every row, and one phonon, and leaves out the short-range pull of the lattice, which can trap a carrier even where the radius is large.

### The undoped crystal, and its dopants

A band holds carriers as N = 2(m kT/2πħ²)^(3/2) levels at its edge would, with m the density-of-states mass above. Heat then excites nᵢ = √(N_c N_v) exp(−E_g/2kT) of each kind. The gap is 3.002 + 3.843 = 6.845 eV, with the correction from the dielectric-dependent hybrid of r²SCAN, and is kept at its value for atoms at rest. Hybrids differ in how much exact exchange they mix in, and so in the gap. In the calculation of this polymorph's optics, HSE06 widens it by 4.406 − 2.981 = 1.425 eV. That would multiply nᵢ at 300 K by exp((3.843 − 1.425) eV/2kT), which is about 2.0×10²⁰, and shows how uncertain nᵢ is.

| T (K) | N_c (per cm³) | N_v (per cm³) | E_g/2kT | nᵢ (per cm³) | Fermi level above the valence top (eV) |
| --- | --- | --- | --- | --- | --- |
| 300 | 5.57×10²⁰ | 2.45×10²¹ | 132.39 | 3.74×10⁻³⁷ | 3.442 |
| 600 | 1.52×10²¹ | 4.41×10²¹ | 66.19 | 4.64×10⁻⁸ | 3.450 |
| 900 | 2.25×10²¹ | 5.79×10²¹ | 44.13 | 247 | 3.459 |

A singly charged donor that kept the band's shape would hold one of its electrons as a hydrogen atom does. With the mean static permittivity of 6.865, it is bound by 13.606 eV × 11.0/6.865² = 3170 meV, at a radius of 0.529 Å × 6.865/11.0 = 0.33 Å. That is under 5 Å, too small for this picture, so the real level depends on the dopant and is likely to be deep.

### Limits

A mass's error bar is its largest change when a tenth of the k-points is left out of the fit. That covers the sampling alone, and not the functional or the model. Two of the electrons' bands meet within 0.1 eV of the edge. The series rounds such a crossing, which can move the mass by more than its error bar. No Boltzmann mobility is given for holes. The holes' conductivity mass is over 3 electron masses, so they would go only about an atomic spacing between collisions, and band transport doesn't describe them. No Boltzmann mobility is given for electrons. The electrons' conductivity mass is over 3 electron masses, so they would go only about an atomic spacing between collisions, and band transport doesn't describe them. Whether the crystal can be doped is a question for its defects.
